# The orderings of BaSr2Br3Cl3 on framework F1

The nominal charges in BaSr2Br3Cl3 are Ba +2, Sr +2, Br -1 and Cl -1. This lists ways in which its elements can be arranged on one framework, each relaxed, atoms and cell together. These energies come from a learned interatomic potential, not from DFT, and are for static structures at zero pressure.

Framework F1 was taken from state S1. In its cell of 36 atoms, Cl and Br share sites and Sr and Ba share sites, which gives 1338557220 arrangements. With the shared sites taken as alike it has space group P21/m, and 6 symmetry operations map the cell on itself. 3605 distinct ones were relaxed. A lattice cluster expansion proposed most of them, by importance sampling, but every energy is the potential's own.

The mean cell, in Å and degrees: a 9.125, b 10.486, c 12.252, α 110.1, β 98.4, γ 103.8
Every site is shared.
The shared sites:
1 0.680 0.574 0.322
2 0.206 0.077 0.061
3 0.126 0.923 0.273
4 0.655 0.428 0.013
5 0.345 0.574 0.988
6 0.875 0.078 0.727
7 0.796 0.923 0.939
8 0.319 0.423 0.677
9 0.014 0.573 0.656
10 0.534 0.075 0.395
11 0.461 0.923 0.606
12 0.989 0.427 0.344
13 0.628 0.167 0.148
14 0.319 0.665 0.298
15 0.014 0.334 0.035
16 0.705 0.836 0.187
17 0.295 0.165 0.812
18 0.986 0.666 0.965
19 0.684 0.336 0.704
20 0.375 0.835 0.856
21 0.957 0.166 0.476
22 0.651 0.663 0.631
23 0.347 0.334 0.367
24 0.039 0.833 0.520
25 0.619 0.113 0.872
26 0.713 0.888 0.460
27 0.958 0.612 0.204
28 0.280 0.109 0.537
29 0.380 0.888 0.129
30 0.045 0.394 0.799
31 0.953 0.112 0.205
32 0.051 0.887 0.796
33 0.378 0.391 0.132
34 0.622 0.609 0.868
35 0.712 0.389 0.464
36 0.289 0.607 0.535

Each line gives the elements on the shared sites in that order, the space group before relaxing if it isn't P1, the number of arrangements that symmetry makes the same as this one, the relaxed volume in Å³/atom, and the energy in meV per atom above the lowest state of BaSr2Br3Cl3 that the search found. These are the 100 lowest of the 3605, in no order.

Cl Cl Cl Cl Cl Cl Cl Cl Cl Cl Cl Cl Br Br Br Br Br Br Br Br Br Br Br Br Sr Sr Sr Ba Sr Sr Sr Ba Sr Ba Ba Sr, P-1, ×3, 27.97, +0.4
Cl Cl Cl Cl Cl Cl Cl Cl Cl Cl Cl Cl Br Br Br Br Br Br Br Br Br Br Br Br Sr Sr Ba Ba Sr Sr Sr Sr Ba Sr Sr Ba, ×6, 27.98, +0.7
Cl Cl Cl Cl Cl Cl Cl Cl Cl Cl Cl Cl Br Br Br Br Br Br Br Br Br Br Br Br Sr Sr Ba Sr Sr Sr Sr Sr Ba Sr Ba Ba, P-1, ×3, 27.96, +0.5
Cl Cl Cl Cl Cl Cl Cl Cl Cl Cl Cl Cl Br Br Br Br Br Br Br Br Br Br Br Br Sr Sr Ba Sr Sr Ba Sr Sr Sr Sr Ba Ba, P-1, ×3, 27.97, +0.8
Cl Cl Cl Cl Cl Cl Cl Cl Cl Cl Cl Cl Br Br Br Br Br Br Br Br Br Br Br Br Sr Ba Sr Ba Ba Sr Sr Ba Sr Sr Sr Sr, ×6, 27.97, +0.5
Cl Cl Cl Cl Cl Cl Cl Cl Cl Cl Cl Cl Br Br Br Br Br Br Br Br Br Br Br Br Sr Sr Sr Sr Sr Ba Ba Ba Sr Sr Sr Ba, ×6, 27.98, +1.7
Cl Cl Cl Cl Cl Cl Cl Cl Cl Cl Cl Cl Br Br Br Br Br Br Br Br Br Br Br Br Sr Ba Ba Sr Ba Sr Ba Sr Sr Sr Sr Sr, ×6, 27.96, +0.5
Cl Cl Cl Cl Cl Cl Cl Cl Cl Cl Cl Cl Br Br Br Br Br Br Br Br Br Br Br Br Sr Ba Sr Sr Sr Sr Ba Ba Sr Sr Ba Sr, ×6, 27.97, +1.3
Cl Cl Cl Cl Cl Cl Cl Cl Cl Cl Cl Cl Br Br Br Br Br Br Br Br Br Br Br Br Sr Sr Ba Ba Ba Sr Sr Sr Sr Sr Ba Sr, P-1, ×3, 27.97, +1.3
Cl Cl Cl Cl Cl Cl Br Cl Cl Cl Cl Cl Br Br Br Cl Br Br Br Br Br Br Br Br Sr Ba Sr Sr Ba Sr Ba Sr Sr Sr Sr Ba, ×6, 28.07, +7.2
Cl Cl Cl Cl Cl Cl Cl Cl Cl Cl Cl Cl Br Br Br Br Br Br Br Br Br Br Br Br Sr Ba Sr Sr Sr Ba Ba Sr Ba Sr Sr Sr, ×6, 27.98, +0.9
Cl Cl Cl Cl Cl Cl Cl Cl Cl Cl Cl Cl Br Br Br Br Br Br Br Br Br Br Br Br Sr Sr Sr Sr Sr Ba Ba Sr Sr Ba Sr Ba, ×6, 27.98, +1.2
Cl Cl Cl Cl Cl Cl Cl Cl Cl Cl Cl Cl Br Br Br Br Br Br Br Br Br Br Br Br Ba Sr Sr Sr Sr Sr Sr Ba Ba Ba Sr Sr, ×6, 27.97, +1.1
Cl Cl Cl Cl Cl Cl Cl Cl Cl Cl Cl Cl Br Br Br Br Br Br Br Br Br Br Br Br Sr Sr Sr Sr Ba Ba Sr Sr Sr Ba Sr Ba, ×6, 27.98, +1.3
Cl Cl Cl Cl Cl Cl Cl Cl Cl Cl Cl Cl Br Br Br Br Br Br Br Br Br Br Br Br Sr Sr Ba Sr Sr Ba Sr Ba Sr Sr Sr Ba, ×6, 27.98, +1.1
Cl Cl Cl Cl Cl Cl Cl Cl Cl Cl Cl Cl Br Br Br Br Br Br Br Br Br Br Br Br Sr Ba Ba Ba Sr Sr Sr Ba Sr Sr Sr Sr, ×6, 27.98, +0.6
Cl Cl Cl Cl Cl Cl Cl Cl Cl Cl Cl Cl Br Br Br Br Br Br Br Br Br Br Br Br Sr Sr Sr Sr Sr Sr Ba Sr Ba Ba Sr Ba, ×6, 27.97, +0.8
Cl Cl Cl Cl Cl Cl Cl Cl Cl Cl Cl Cl Br Br Br Br Br Br Br Br Br Br Br Br Sr Sr Ba Ba Sr Sr Ba Ba Sr Sr Sr Sr, ×6, 27.98, +1.3
Cl Cl Cl Cl Cl Cl Cl Cl Cl Cl Cl Cl Br Br Br Br Br Br Br Br Br Br Br Br Ba Ba Ba Sr Sr Sr Sr Sr Ba Sr Sr Sr, P-1, ×3, 27.97, +1.5
Cl Cl Cl Cl Cl Cl Cl Cl Cl Cl Cl Cl Br Br Br Br Br Br Br Br Br Br Br Br Ba Sr Ba Ba Sr Sr Sr Sr Sr Sr Ba Sr, ×6, 27.98, +1.1
Cl Cl Cl Cl Cl Cl Cl Cl Cl Cl Cl Cl Br Br Br Br Br Br Br Br Br Br Br Br Ba Ba Ba Sr Ba Sr Sr Sr Sr Sr Sr Sr, ×6, 27.97, +0.9
Cl Cl Cl Cl Cl Cl Cl Cl Cl Cl Cl Cl Br Br Br Br Br Br Br Br Br Br Br Br Sr Sr Sr Ba Sr Sr Ba Sr Ba Sr Ba Sr, ×6, 27.97, +0.8
Cl Cl Cl Cl Cl Cl Cl Cl Cl Cl Cl Cl Br Br Br Br Br Br Br Br Br Br Br Br Ba Sr Sr Ba Ba Sr Sr Ba Sr Sr Sr Sr, P-1, ×3, 27.97, +0.2
Cl Cl Cl Cl Cl Cl Cl Br Cl Cl Cl Cl Br Br Br Br Br Cl Br Br Br Br Br Br Sr Sr Sr Sr Sr Sr Sr Sr Ba Ba Ba Ba, ×6, 28.10, +6.9
Cl Cl Cl Cl Cl Cl Cl Cl Cl Cl Cl Cl Br Br Br Br Br Br Br Br Br Br Br Br Sr Ba Sr Sr Ba Ba Ba Sr Sr Sr Sr Sr, ×6, 27.98, +0.6
Cl Cl Cl Cl Cl Cl Cl Cl Cl Cl Cl Br Br Br Cl Br Br Br Br Br Br Br Br Br Sr Sr Sr Sr Sr Sr Sr Sr Ba Ba Ba Ba, ×6, 28.08, +7.0
Cl Cl Cl Cl Cl Cl Cl Cl Cl Cl Cl Cl Br Br Br Br Br Br Br Br Br Br Br Br Ba Sr Ba Sr Sr Ba Sr Sr Ba Sr Sr Sr, ×6, 27.96, +0.6
Cl Cl Cl Cl Cl Cl Cl Cl Cl Cl Cl Cl Br Br Br Br Br Br Br Br Br Br Br Br Ba Sr Sr Sr Sr Sr Sr Ba Ba Sr Sr Ba, P-1, ×3, 27.98, +0.6
Cl Cl Br Cl Cl Cl Cl Cl Cl Cl Cl Cl Br Br Br Br Br Br Br Br Br Br Cl Br Sr Sr Sr Sr Sr Sr Sr Sr Ba Ba Ba Ba, ×6, 28.07, +7.2
Cl Cl Cl Cl Cl Cl Cl Cl Cl Cl Cl Cl Br Br Br Br Br Br Br Br Br Br Br Br Ba Sr Ba Sr Sr Sr Sr Sr Sr Ba Ba Sr, ×6, 27.98, +1.1
Cl Cl Cl Cl Cl Cl Cl Cl Cl Cl Cl Cl Br Br Br Br Br Br Br Br Br Br Br Br Sr Sr Ba Sr Sr Sr Ba Sr Sr Ba Sr Ba, ×6, 27.97, +1.3
Cl Cl Cl Cl Cl Cl Cl Cl Cl Cl Cl Cl Br Br Br Br Br Br Br Br Br Br Br Br Sr Sr Ba Sr Ba Sr Sr Sr Sr Ba Sr Ba, ×6, 27.97, +0.8
Cl Cl Cl Cl Cl Cl Cl Cl Cl Cl Cl Cl Br Br Br Br Br Br Br Br Br Br Br Br Ba Sr Sr Sr Sr Sr Sr Sr Ba Ba Sr Ba, ×6, 27.97, +1.1
Cl Cl Cl Cl Cl Cl Cl Cl Cl Cl Cl Cl Br Br Br Br Br Br Br Br Br Br Br Br Ba Ba Sr Sr Sr Sr Sr Sr Sr Ba Ba Sr, P-1, ×3, 27.99, +1.2
Cl Cl Cl Cl Cl Cl Cl Cl Cl Cl Cl Cl Br Br Br Br Br Br Br Br Br Br Br Br Sr Sr Ba Ba Ba Sr Sr Sr Sr Sr Sr Ba, ×6, 27.98, +1.3
Cl Cl Cl Cl Cl Cl Cl Cl Cl Cl Cl Cl Br Br Br Br Br Br Br Br Br Br Br Br Sr Ba Sr Sr Ba Sr Sr Ba Sr Sr Sr Ba, ×6, 27.97, +0.9
Cl Cl Cl Cl Cl Cl Cl Cl Cl Cl Cl Cl Br Br Br Br Br Br Br Br Br Br Br Br Sr Sr Ba Ba Sr Sr Ba Sr Sr Sr Sr Ba, ×6, 27.97, +1.6
Cl Cl Br Cl Cl Cl Cl Cl Cl Cl Cl Cl Br Br Br Br Br Br Br Br Br Cl Br Br Sr Sr Sr Sr Sr Sr Sr Sr Ba Ba Ba Ba, ×6, 28.06, +7.1
Cl Cl Cl Cl Cl Cl Cl Cl Cl Cl Cl Cl Br Br Br Br Br Br Br Br Br Br Br Br Sr Sr Sr Sr Ba Sr Sr Ba Ba Ba Sr Sr, ×6, 27.97, +1.4
Cl Cl Cl Cl Cl Cl Cl Cl Cl Cl Cl Cl Br Br Br Br Br Br Br Br Br Br Br Br Sr Sr Sr Sr Ba Ba Sr Ba Sr Sr Ba Sr, ×6, 27.97, +1.4
Cl Cl Cl Cl Cl Cl Cl Cl Cl Cl Cl Cl Br Br Br Br Br Br Br Br Br Br Br Br Ba Sr Sr Sr Ba Sr Sr Sr Sr Ba Ba Sr, ×6, 27.98, +0.8
Cl Cl Cl Cl Cl Cl Cl Cl Cl Cl Cl Cl Br Br Br Br Br Br Br Br Br Br Br Br Ba Sr Sr Sr Sr Sr Sr Sr Ba Sr Ba Ba, ×6, 27.98, +0.5
Cl Cl Cl Cl Cl Cl Cl Cl Cl Cl Cl Cl Br Br Br Br Br Br Br Br Br Br Br Br Sr Sr Ba Ba Sr Sr Sr Ba Sr Sr Sr Ba, ×6, 27.97, +1.2
Cl Cl Cl Cl Cl Cl Cl Cl Cl Cl Cl Cl Br Br Br Br Br Br Br Br Br Br Br Br Ba Sr Sr Ba Sr Sr Sr Ba Sr Ba Sr Sr, ×6, 27.97, +0.5
Cl Cl Cl Cl Cl Cl Cl Cl Cl Cl Cl Cl Br Br Br Br Br Br Br Br Br Br Br Br Sr Ba Sr Sr Ba Sr Sr Sr Ba Ba Sr Sr, ×6, 27.98, +1.6
Cl Cl Cl Cl Cl Cl Cl Cl Cl Cl Cl Cl Br Br Br Br Br Br Br Br Br Br Br Br Ba Sr Ba Sr Sr Sr Sr Sr Ba Sr Sr Ba, ×6, 27.97, +0.7
Cl Cl Cl Cl Cl Cl Cl Cl Cl Cl Cl Cl Br Br Br Br Br Br Br Br Br Br Br Br Sr Ba Sr Ba Sr Sr Sr Sr Sr Sr Ba Ba, P-1, ×3, 27.96, +0.7
Cl Cl Cl Cl Cl Cl Cl Cl Cl Cl Cl Cl Br Br Br Br Br Br Br Br Br Br Br Br Sr Sr Ba Sr Ba Ba Sr Ba Sr Sr Sr Sr, ×6, 27.98, +0.9
Cl Cl Cl Cl Cl Cl Cl Cl Cl Cl Cl Cl Br Br Br Br Br Br Br Br Br Br Br Br Ba Ba Ba Ba Sr Sr Sr Sr Sr Sr Sr Sr, ×6, 27.97, +1.1
Cl Cl Cl Cl Cl Cl Cl Cl Cl Cl Cl Cl Br Br Br Br Br Br Br Br Br Br Br Br Sr Ba Sr Ba Ba Sr Sr Sr Ba Sr Sr Sr, ×6, 27.98, +1.1
Cl Cl Cl Cl Cl Cl Cl Cl Cl Cl Cl Cl Br Br Br Br Br Br Br Br Br Br Br Br Sr Sr Sr Sr Ba Sr Ba Sr Ba Sr Ba Sr, ×6, 27.97, +0.9
Cl Cl Cl Cl Cl Cl Cl Cl Cl Cl Cl Cl Br Br Br Br Br Br Br Br Br Br Br Br Sr Ba Sr Sr Sr Sr Sr Sr Sr Ba Ba Ba, ×6, 27.98, +0.5
Cl Cl Cl Cl Cl Cl Cl Cl Cl Cl Cl Cl Br Br Br Br Br Br Br Br Br Br Br Br Ba Sr Ba Ba Ba Sr Sr Sr Sr Sr Sr Sr, ×6, 27.97, +1.0
Cl Cl Cl Cl Cl Cl Cl Cl Cl Cl Cl Cl Br Br Br Br Br Br Br Br Br Br Br Br Ba Ba Sr Sr Sr Sr Ba Ba Sr Sr Sr Sr, P-1, ×3, 27.97, +0.8
Cl Cl Cl Cl Cl Cl Cl Cl Cl Cl Cl Cl Br Br Br Br Br Br Br Br Br Br Br Br Sr Ba Sr Sr Sr Ba Ba Sr Sr Ba Sr Sr, P-1, ×3, 27.98, +0.9
Cl Cl Cl Cl Cl Cl Cl Cl Cl Cl Cl Cl Br Br Br Br Br Br Br Br Br Br Br Br Sr Ba Sr Sr Sr Sr Sr Ba Sr Sr Ba Ba, ×6, 27.97, +1.1
Cl Cl Cl Cl Cl Cl Cl Cl Cl Cl Cl Cl Br Br Br Br Br Br Br Br Br Br Br Br Ba Sr Sr Ba Sr Ba Sr Sr Ba Sr Sr Sr, ×6, 27.97, +1.0
Cl Cl Cl Cl Cl Cl Cl Cl Cl Cl Cl Cl Br Br Br Br Br Br Br Br Br Br Br Br Sr Ba Ba Sr Sr Sr Ba Sr Sr Sr Sr Ba, ×6, 27.97, +0.9
Cl Cl Cl Cl Cl Cl Cl Cl Cl Cl Cl Cl Br Br Br Br Br Br Br Br Br Br Br Br Sr Sr Ba Ba Ba Ba Sr Sr Sr Sr Sr Sr, ×6, 27.97, +1.0
Cl Cl Cl Cl Cl Cl Cl Cl Cl Cl Cl Cl Br Br Br Br Br Br Br Br Br Br Br Br Sr Sr Ba Ba Sr Sr Sr Sr Sr Sr Ba Ba, ×6, 27.97, +1.1
Cl Cl Cl Cl Cl Cl Cl Cl Cl Cl Cl Cl Br Br Br Br Br Br Br Br Br Br Br Br Sr Ba Sr Sr Ba Ba Sr Ba Sr Sr Sr Sr, ×6, 27.97, +1.3
Cl Cl Cl Cl Cl Cl Cl Cl Cl Cl Cl Cl Br Br Br Br Br Br Br Br Br Br Br Br Sr Sr Ba Ba Sr Ba Ba Sr Sr Sr Sr Sr, ×6, 27.98, +1.0
Cl Cl Cl Cl Cl Cl Cl Cl Cl Cl Cl Cl Br Br Br Br Br Br Br Br Br Br Br Br Sr Sr Sr Sr Ba Sr Sr Ba Sr Sr Ba Ba, ×6, 27.98, +1.2
Cl Cl Cl Cl Cl Cl Cl Cl Cl Cl Cl Cl Br Br Br Br Br Br Br Br Br Br Br Br Sr Sr Ba Sr Ba Sr Ba Sr Sr Sr Sr Ba, ×6, 27.98, +0.9
Cl Cl Cl Cl Cl Cl Cl Cl Cl Cl Cl Cl Br Br Br Br Br Br Br Br Br Br Br Br Ba Sr Sr Sr Sr Sr Ba Sr Ba Sr Sr Ba, ×6, 27.97, +0.8
Cl Cl Cl Cl Cl Cl Cl Cl Cl Cl Cl Cl Br Br Br Br Br Br Br Br Br Br Br Br Sr Sr Ba Sr Sr Sr Sr Sr Sr Ba Ba Ba, ×6, 27.97, +0.5
Cl Cl Cl Cl Cl Cl Cl Cl Cl Cl Cl Cl Br Br Br Br Br Br Br Br Br Br Br Br Ba Sr Sr Sr Sr Ba Sr Sr Ba Ba Sr Sr, ×6, 27.96, +1.2
Cl Cl Cl Cl Cl Cl Cl Cl Cl Cl Cl Cl Br Br Br Br Br Br Br Br Br Br Br Br Sr Sr Ba Ba Sr Sr Ba Sr Ba Sr Sr Sr, ×6, 27.97, +1.0
Cl Cl Cl Cl Cl Cl Cl Cl Cl Cl Cl Cl Br Br Br Br Br Br Br Br Br Br Br Br Sr Ba Ba Sr Sr Sr Sr Sr Ba Sr Ba Sr, ×6, 27.97, +1.6
Cl Cl Cl Cl Cl Cl Cl Cl Cl Cl Cl Cl Br Br Br Br Br Br Br Br Br Br Br Br Sr Sr Ba Ba Ba Sr Sr Sr Ba Sr Sr Sr, ×6, 27.97, +1.2
Cl Cl Cl Cl Cl Cl Cl Cl Cl Cl Cl Cl Br Br Br Br Br Br Br Br Br Br Br Br Ba Sr Sr Sr Sr Ba Sr Sr Ba Sr Sr Ba, ×6, 27.97, +0.6
Cl Cl Cl Cl Cl Cl Cl Cl Br Cl Cl Cl Br Br Br Br Cl Br Br Br Br Br Br Br Ba Ba Sr Sr Ba Sr Sr Sr Sr Ba Sr Sr, ×6, 28.10, +7.2
Cl Cl Cl Cl Cl Cl Cl Cl Cl Cl Cl Cl Br Br Br Br Br Br Br Br Br Br Br Br Ba Sr Sr Sr Ba Ba Sr Sr Sr Ba Sr Sr, ×6, 27.97, +0.9
Cl Cl Cl Cl Cl Cl Cl Cl Cl Cl Cl Cl Br Br Br Br Br Br Br Br Br Br Br Br Ba Sr Ba Sr Sr Sr Sr Ba Ba Sr Sr Sr, ×6, 27.97, +0.9
Cl Cl Cl Cl Cl Cl Cl Cl Cl Cl Cl Cl Br Br Br Br Br Br Br Br Br Br Br Br Sr Ba Ba Ba Ba Sr Sr Sr Sr Sr Sr Sr, ×6, 27.97, +0.9
Cl Cl Cl Cl Cl Cl Cl Cl Cl Cl Cl Cl Br Br Br Br Br Br Br Br Br Br Br Br Ba Ba Sr Ba Sr Sr Sr Sr Ba Sr Sr Sr, ×6, 27.98, +1.0
Cl Cl Cl Cl Cl Cl Cl Cl Cl Cl Cl Cl Br Br Br Br Br Br Br Br Br Br Br Br Sr Sr Ba Ba Ba Sr Ba Sr Sr Sr Sr Sr, ×6, 27.97, +1.2
Cl Cl Cl Cl Cl Cl Cl Cl Cl Cl Cl Cl Br Br Br Br Br Br Br Br Br Br Br Br Sr Ba Ba Sr Sr Sr Ba Sr Sr Sr Ba Sr, P-1, ×3, 27.96, +1.6
Cl Cl Cl Cl Cl Cl Cl Cl Cl Cl Cl Cl Br Br Br Br Br Br Br Br Br Br Br Br Sr Ba Sr Sr Sr Ba Sr Ba Ba Sr Sr Sr, ×6, 27.97, +1.4
Cl Cl Cl Cl Cl Cl Cl Cl Cl Cl Cl Cl Br Br Br Br Br Br Br Br Br Br Br Br Ba Ba Sr Sr Ba Sr Sr Sr Sr Sr Sr Ba, ×6, 27.97, +1.0
Cl Cl Br Cl Cl Cl Cl Cl Cl Cl Cl Cl Br Br Cl Br Br Br Br Br Br Br Br Br Sr Sr Sr Sr Sr Sr Sr Sr Ba Ba Ba Ba, ×6, 28.07, +6.9
Cl Cl Cl Cl Cl Cl Cl Cl Cl Cl Cl Cl Br Br Br Br Br Br Br Br Br Br Br Br Sr Ba Sr Ba Sr Sr Sr Ba Sr Ba Sr Sr, ×6, 27.97, +0.3
Cl Cl Cl Cl Cl Cl Cl Cl Cl Cl Cl Br Br Br Br Br Br Br Br Br Br Br Cl Br Sr Sr Sr Sr Sr Sr Sr Sr Ba Ba Ba Ba, ×6, 28.06, +7.1
Cl Cl Cl Cl Cl Cl Cl Cl Cl Cl Cl Cl Br Br Br Br Br Br Br Br Br Br Br Br Ba Sr Ba Sr Sr Ba Sr Sr Sr Ba Sr Sr, ×6, 27.97, +0.6
Cl Cl Cl Cl Cl Cl Cl Cl Cl Cl Cl Cl Br Br Br Br Br Br Br Br Br Br Br Br Sr Ba Sr Ba Ba Sr Ba Sr Sr Sr Sr Sr, P-1, ×3, 27.97, +0.2
Cl Cl Cl Cl Cl Cl Cl Cl Cl Cl Cl Cl Br Br Br Br Br Br Br Br Br Br Br Br Sr Sr Sr Sr Ba Ba Ba Sr Sr Sr Sr Ba, P-1, ×3, 27.99, +1.0
Cl Cl Cl Br Cl Cl Cl Cl Cl Cl Cl Cl Cl Br Br Br Br Br Br Br Br Br Br Br Sr Ba Sr Sr Ba Ba Ba Sr Sr Sr Sr Sr, ×6, 28.08, +7.0
Cl Cl Cl Cl Cl Cl Cl Cl Cl Cl Cl Cl Br Br Br Br Br Br Br Br Br Br Br Br Sr Sr Sr Sr Sr Sr Sr Sr Ba Ba Ba Ba, P-1, ×3, 27.97, 0.0
Cl Cl Cl Cl Cl Cl Cl Cl Cl Cl Cl Cl Br Br Br Br Br Br Br Br Br Br Br Br Sr Sr Sr Sr Sr Ba Ba Sr Ba Ba Sr Sr, ×6, 27.98, +1.0
Cl Cl Cl Cl Cl Cl Cl Cl Cl Cl Cl Cl Br Br Br Br Br Br Br Br Br Br Br Br Sr Sr Ba Sr Ba Sr Ba Ba Sr Sr Sr Sr, ×6, 27.98, +0.9
Cl Cl Cl Cl Cl Cl Cl Cl Cl Cl Cl Cl Br Br Br Br Br Br Br Br Br Br Br Br Sr Ba Ba Sr Sr Sr Ba Ba Sr Sr Sr Sr, ×6, 27.98, +1.1
Cl Cl Cl Cl Cl Cl Cl Cl Cl Cl Cl Cl Br Br Br Br Br Br Br Br Br Br Br Br Sr Ba Sr Sr Ba Sr Ba Sr Sr Sr Ba Sr, ×6, 27.97, +0.7
Cl Cl Cl Cl Cl Cl Cl Cl Cl Cl Cl Cl Br Br Br Br Br Br Br Br Br Br Br Br Sr Sr Ba Ba Sr Sr Sr Ba Sr Sr Ba Sr, ×6, 27.98, +1.0
Cl Cl Cl Cl Cl Cl Cl Cl Cl Cl Cl Cl Br Br Br Br Br Br Br Br Br Br Br Br Sr Sr Sr Ba Sr Ba Ba Sr Ba Sr Sr Sr, ×6, 27.98, +1.0
Cl Cl Cl Cl Cl Cl Cl Cl Cl Cl Cl Cl Br Br Br Br Br Br Br Br Br Br Br Br Ba Ba Ba Sr Sr Sr Sr Sr Sr Sr Sr Ba, ×6, 27.97, +1.3
Cl Cl Cl Cl Cl Cl Cl Cl Cl Cl Cl Cl Br Br Br Br Br Br Br Br Br Br Br Br Sr Sr Sr Ba Ba Ba Sr Sr Ba Sr Sr Sr, ×6, 27.98, +1.5
Cl Cl Cl Cl Cl Cl Cl Cl Cl Cl Cl Cl Br Br Br Br Br Br Br Br Br Br Br Br Sr Sr Ba Sr Sr Sr Sr Ba Sr Ba Ba Sr, ×6, 27.98, +0.8
Cl Cl Cl Cl Cl Cl Cl Cl Cl Cl Cl Br Br Br Br Br Br Br Br Br Br Cl Br Br Sr Sr Sr Sr Sr Sr Sr Sr Ba Ba Ba Ba, ×6, 28.06, +6.8
Cl Cl Cl Cl Cl Cl Cl Cl Cl Cl Cl Cl Br Br Br Br Br Br Br Br Br Br Br Br Sr Ba Sr Ba Sr Ba Sr Sr Ba Sr Sr Sr, ×6, 27.98, +0.9
Cl Cl Cl Cl Cl Cl Cl Cl Cl Cl Cl Cl Br Br Br Br Br Br Br Br Br Br Br Br Sr Sr Sr Sr Ba Sr Ba Sr Ba Sr Sr Ba, ×6, 27.98, +0.6

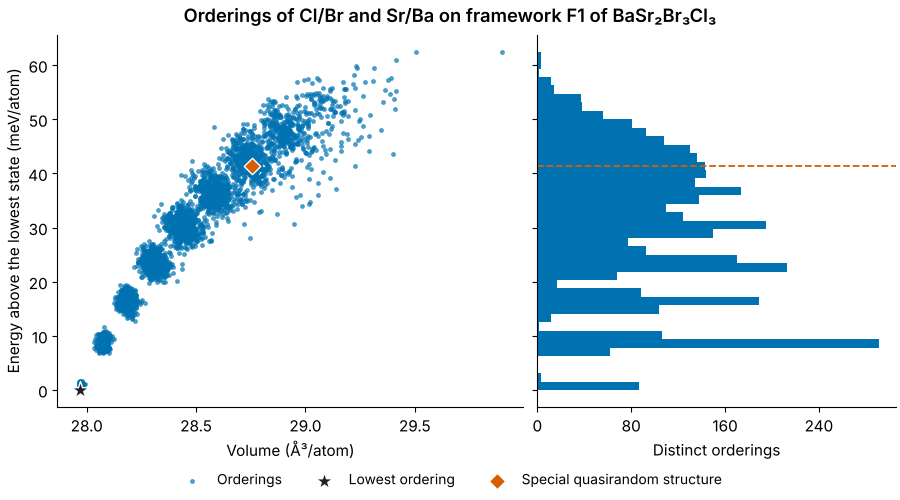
A sample of 3,605 orderings of Cl/Br and Sr/Ba in the 36-atom cell of framework F1, weighted towards low energies, lies from 0.0 to +62.5 meV/atom once relaxed. The special quasirandom structure lies at +41.3.
